# Inelastic neutron scattering: Tl2GaRhF6, polymorph S1

The nominal charges in Tl2GaRhF6 are Tl +1, Ga +1, Rh +3 and F -1.

The phonons here are calculated in the learned interatomic potential that was used for the structure search.

A neutron that creates a phonon loses that phonon's energy, so the scattering at each momentum transfer Q maps the spectrum. For one mode of angular frequency ω and eigenvector e, the strength is |Σ b·exp(−Q·U·Q/2)·(Q·e)/√m|²·(n + 1)·ħ/(2ω). Σ runs over the primitive cell's N atoms, b is the natural element's coherent scattering length in pymatgen's table, U the atom's mean square displacement, m its mass and n the mode's occupation. The dynamical matrix is taken at Q with the atoms' positions in its phases, so e already holds the phase factor through which the atoms interfere. S(Q, E) is the sum of the strengths in an energy bin, averaged over the directions of Q, and divided by N and by the bin's width. Modes under 0.1 THz are left out.

## Polymorph S1

The phonons are the learned potential's, from a supercell of 2840 atoms. In each of 40 shells of Q, 0.25 1/Å thick, 100 vectors were drawn at random. The table gives S(Q, E) in thousandths of fm² per meV and atom, averaged over ranges of Q in 1/Å. Empty rows are skipped. Below the optical modes the scattering comes from few of the vectors, and is the least sure. Warming fills the low modes, but its thermal factor also weakens every one-phonon line, so the warm spectrum can lie under the cold one at high energies.

| Energy (meV) | 20 K, Q 0 to 2 | 20 K, Q 2 to 4 | 20 K, Q 4 to 6 | 20 K, Q 6 to 8 | 20 K, Q 8 to 10 | 300 K, Q 2 to 10 |
| --- | --- | --- | --- | --- | --- | --- |
| 0.0 to 1.9 | 0.3 | 8.7 | 28.7 | 80.6 | 77.0 | 258.6 |
| 1.9 to 3.8 | 5.6 | 66.3 | 170.2 | 297.5 | 441.0 | 722.5 |
| 3.8 to 5.7 | 6.0 | 68.2 | 179.9 | 310.4 | 452.6 | 591.2 |
| 5.7 to 7.6 | 4.7 | 49.9 | 127.1 | 239.9 | 338.1 | 365.6 |
| 7.6 to 9.5 | 4.0 | 37.9 | 98.5 | 177.0 | 247.4 | 238.9 |
| 9.5 to 11.4 | 3.7 | 35.5 | 87.4 | 156.2 | 215.7 | 177.7 |
| 11.4 to 13.3 | 3.9 | 32.4 | 85.1 | 145.4 | 191.8 | 151.8 |
| 13.3 to 15.2 | 3.7 | 34.4 | 87.5 | 155.9 | 200.9 | 142.9 |
| 15.2 to 17.2 | 2.7 | 23.7 | 61.7 | 104.7 | 148.4 | 94.4 |
| 17.2 to 19.1 | 1.7 | 18.9 | 44.4 | 84.0 | 112.0 | 69.1 |
| 19.1 to 21.0 | 1.6 | 19.3 | 40.4 | 75.6 | 112.3 | 62.9 |
| 21.0 to 22.9 | 1.8 | 18.1 | 48.0 | 82.7 | 116.0 | 62.2 |
| 22.9 to 24.8 | 2.1 | 19.7 | 51.3 | 81.9 | 124.1 | 58.1 |
| 24.8 to 26.7 | 1.4 | 14.6 | 34.8 | 63.6 | 83.0 | 40.4 |
| 26.7 to 28.6 | 1.4 | 9.3 | 22.1 | 40.8 | 59.9 | 26.8 |
| 28.6 to 30.5 | 2.5 | 17.6 | 43.9 | 82.3 | 115.4 | 49.3 |
| 30.5 to 32.4 | 2.0 | 11.4 | 29.0 | 54.5 | 74.8 | 28.3 |
| 32.4 to 34.3 | 3.4 | 21.1 | 52.8 | 97.3 | 134.2 | 54.7 |
| 34.3 to 36.2 | 2.6 | 16.5 | 37.4 | 71.4 | 98.6 | 39.7 |
| 36.2 to 38.1 | 1.3 | 6.9 | 17.9 | 33.4 | 48.1 | 18.4 |
| 38.1 to 40.0 | 1.2 | 7.2 | 19.0 | 33.5 | 51.2 | 20.0 |
| 40.0 to 41.9 | 1.2 | 9.5 | 23.9 | 41.6 | 59.3 | 23.6 |
| 41.9 to 43.8 | 0.6 | 5.2 | 13.1 | 24.3 | 30.5 | 12.6 |
| 43.8 to 45.7 | 1.1 | 7.3 | 18.5 | 29.6 | 48.6 | 18.6 |
| 45.7 to 47.7 | 0.9 | 6.6 | 17.6 | 30.5 | 45.3 | 17.6 |
| 47.7 to 49.6 | 0.9 | 5.8 | 15.6 | 26.7 | 41.2 | 15.2 |
| 49.6 to 51.5 | 0.7 | 2.8 | 7.1 | 10.4 | 19.5 | 6.8 |
| 51.5 to 53.4 | 0.3 | 1.4 | 2.9 | 5.1 | 8.7 | 2.5 |
| 53.4 to 55.3 | 0.9 | 5.1 | 14.7 | 26.7 | 38.6 | 13.8 |
| 55.3 to 57.2 | 0.0 | 0.1 | 0.2 | 0.3 | 0.3 | 0.2 |
| 57.2 to 59.1 | 0.9 | 6.7 | 17.9 | 30.6 | 43.8 | 17.3 |
| 59.1 to 61.0 | 0.7 | 3.9 | 10.1 | 16.0 | 26.6 | 8.9 |
| 61.0 to 62.9 | 0.7 | 3.1 | 8.5 | 11.9 | 22.6 | 7.8 |
| 62.9 to 64.8 | 0.7 | 3.7 | 9.0 | 15.3 | 25.0 | 8.6 |
| 64.8 to 66.7 | 1.5 | 5.3 | 14.9 | 24.8 | 41.6 | 14.0 |
| 66.7 to 68.6 | 1.0 | 3.0 | 8.0 | 13.8 | 22.4 | 7.0 |
| 68.6 to 70.5 | 0.4 | 2.3 | 5.3 | 9.4 | 15.4 | 5.1 |
| 70.5 to 72.4 | 0.4 | 1.1 | 3.5 | 7.0 | 8.4 | 3.3 |
| 72.4 to 74.3 | 0.8 | 1.9 | 5.5 | 10.7 | 16.3 | 5.6 |

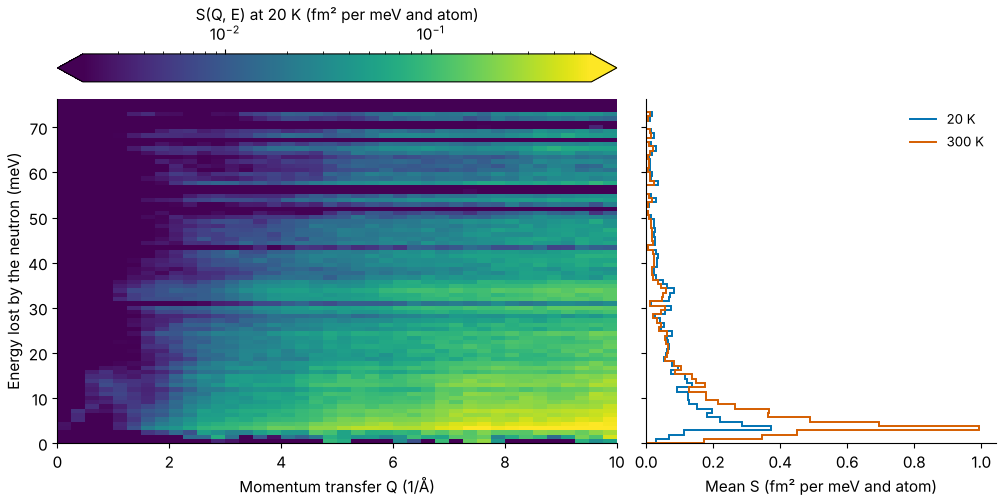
The coherent one-phonon scattering by a powder of S1 at 20 K (left, on a logarithmic scale), and its mean over Q from 2 to 10 1/Å at two temperatures (right). The speckle comes from sampling 100 vectors in each shell of Q.

These are the peaks of the mean spectrum at 20 K. A peak is a bin, 0.95 meV wide, that stands over three combined standard errors above the dip between it and any higher one. The search starts after the first bin that lies wholly above 0.1 THz, and at most the ten highest are listed.

| Energy (meV) | THz | S (fm² per meV and atom) | Standard error of S over ten batches of directions |
| --- | --- | --- | --- |
| 3.3 | 0.81 | 0.3737 | ±0.0061 |
| 7.1 | 1.73 | 0.1957 | ±0.0032 |
| 12.9 | 3.11 | 0.1366 | ±0.0034 |
| 16.7 | 4.03 | 0.0956 | ±0.0026 |
| 24.3 | 5.88 | 0.0759 | ±0.0020 |
| 26.2 | 6.34 | 0.0529 | ±0.0012 |
| 30.0 | 7.26 | 0.0745 | ±0.0016 |
| 33.8 | 8.18 | 0.0832 | ±0.0014 |
| 41.5 | 10.02 | 0.0353 | ±0.0008 |
| 57.7 | 13.94 | 0.0346 | ±0.0011 |

## Limits

As a test, six supercells were drawn from the harmonic phonons' own distribution of displacements, with zero-point motion. This is the rms force that the harmonic constants miss in them, as a share of the whole, at the first of 100, 300 and 600 K where it passes 40%. The test's supercell is smaller than the phonons', and has harmonic constants of its own. A large share need not shift an element's mean frequency much.

| T (K) | All atoms of S1 | F | Ga | Rh | Tl |
| --- | --- | --- | --- | --- | --- |
| 600 | 42% | 43% | 36% | 29% | 58% |

The bars cover the sampling alone. Incoherent scattering, absorption, scattering by several phonons and the modes' widths are left out, as is which Q and E an instrument can reach. In S1 42% of the rms force at 600 K isn't harmonic, so its values at that temperature and above are rough. No separate long-range electric term is added to the phonons, so the splitting of longitudinal from transverse optical modes is missing at Γ and rough near it. Neutrons are strongly absorbed by natural Rh, and that absorption is left out.
